# Raman spectra of a single crystal: MgCu2Se3O8, polymorph S2

The nominal charges in MgCu2Se3O8 are Mg +2, Cu +1, Se +4 and O -2.

The modes are from r²SCAN+rVV10, and the response to a field from r²SCAN, in our DFT code.

A single crystal shows a mode's Raman tensor entry by entry. With the laser polarised along i and the analyser along j, a line's area goes as the square of the entry ij, summed over a degenerate mode's partners, times (ν₀ − ν)⁴ (n + 1)/ν, as in a powder. The tensors are those calculated for the Raman spectrum, in the Cartesian axes of the relaxed cell, and are printed in its log.

The largest area is that of the mode at 826 cm⁻¹ (Ag) in the geometry zz, where the squared entry is 165.8693 Å⁴/amu. With that as 100, at 532 nm and 300 K, the areas are:

| cm⁻¹ | Symmetry | xx | yy | zz | yz | xz | xy |
| --- | --- | --- | --- | --- | --- | --- | --- |
| 48.6 | Ag | 1.1 | 2.3 | 16.0 | 3.5 | 3.2 | 1.5 |
| 55.6 | Ag | 2.6 | 0.1 | 0.2 | 0.0 | 0.4 | 0.6 |
| 62.4 | Ag | 0.0 | 1.9 | 1.1 | 1.8 | 0.6 | 0.2 |
| 65.6 | Ag | 20.5 | 0.7 | 42.5 | 0.9 | 0.6 | 6.2 |
| 67.5 | Ag | 20.3 | 2.5 | 35.1 | 9.1 | 0.1 | 0.4 |
| 70.8 | Ag | 6.6 | 1.1 | 22.7 | 5.6 | 0.4 | 1.5 |
| 77.7 | Ag | 0.1 | 0.1 | 79.4 | 2.5 | 0.1 | 0.0 |
| 83.3 | Ag | 2.7 | 8.0 | 29.0 | 0.1 | 0.3 | 0.0 |
| 83.6 | Ag | 0.5 | 0.0 | 9.8 | 0.3 | 1.7 | 0.5 |
| 85.6 | Ag | 7.2 | 0.4 | 20.1 | 0.3 | 0.1 | 0.0 |
| 98.0 | Ag | 1.1 | 0.0 | 1.4 | 0.7 | 1.5 | 0.9 |
| 100.2 | Ag | 6.1 | 2.1 | 8.9 | 1.3 | 0.0 | 3.5 |
| 104.8 | Ag | 0.2 | 1.1 | 3.3 | 0.8 | 0.0 | 0.6 |
| 108.2 | Ag | 1.3 | 0.8 | 0.4 | 0.9 | 0.2 | 1.5 |
| 113.0 | Ag | 2.8 | 0.9 | 41.2 | 0.6 | 0.3 | 0.1 |
| 118.6 | Ag | 6.8 | 0.2 | 0.2 | 2.0 | 0.1 | 0.1 |
| 124.6 | Ag | 0.9 | 2.1 | 1.0 | 0.7 | 0.9 | 0.1 |
| 127.9 | Ag | 0.5 | 2.3 | 13.5 | 1.9 | 0.0 | 0.5 |
| 136.3 | Ag | 0.2 | 1.4 | 10.2 | 0.6 | 0.1 | 0.0 |
| 140.3 | Ag | 0.1 | 0.3 | 19.8 | 0.0 | 0.0 | 0.7 |
| 142.8 | Ag | 0.3 | 0.0 | 32.3 | 0.1 | 0.9 | 1.4 |
| 146.7 | Ag | 0.0 | 0.0 | 0.1 | 0.2 | 0.0 | 0.0 |
| 147.6 | Ag | 0.3 | 0.6 | 0.6 | 0.1 | 0.6 | 0.2 |
| 153.1 | Ag | 0.0 | 0.5 | 11.9 | 0.7 | 0.0 | 0.3 |
| 159.5 | Ag | 0.1 | 0.3 | 0.0 | 0.2 | 0.1 | 0.3 |
| 162.2 | Ag | 0.2 | 0.1 | 13.7 | 0.0 | 0.1 | 0.0 |
| 170.3 | Ag | 0.6 | 0.3 | 45.8 | 1.1 | 0.2 | 0.9 |
| 178.4 | Ag | 3.5 | 5.3 | 4.2 | 0.5 | 0.1 | 0.1 |
| 182.3 | Ag | 0.1 | 0.1 | 25.5 | 0.0 | 0.7 | 0.3 |
| 185.6 | Ag | 0.5 | 0.2 | 45.2 | 2.0 | 0.2 | 0.7 |
| 192.5 | Ag | 1.1 | 10.1 | 1.4 | 1.2 | 0.0 | 0.1 |
| 196.6 | Ag | 1.5 | 11.4 | 63.8 | 0.1 | 0.0 | 0.1 |
| 205.2 | Ag | 0.1 | 0.0 | 3.5 | 0.3 | 0.1 | 1.0 |
| 209.2 | Ag | 0.5 | 0.0 | 6.2 | 0.1 | 0.0 | 0.0 |
| 235.8 | Ag | 0.0 | 0.8 | 94.7 | 0.5 | 1.3 | 1.8 |
| 244.6 | Ag | 1.3 | 2.5 | 26.7 | 0.1 | 0.1 | 0.0 |
| 253.6 | Ag | 0.3 | 1.8 | 17.8 | 2.3 | 2.8 | 1.1 |
| 259.3 | Ag | 5.3 | 10.2 | 1.3 | 0.1 | 0.8 | 0.9 |
| 264.5 | Ag | 0.0 | 0.1 | 2.2 | 8.1 | 0.7 | 0.2 |
| 279.6 | Ag | 0.5 | 2.8 | 28.7 | 0.9 | 1.3 | 0.9 |
| 285.1 | Ag | 1.7 | 1.2 | 0.1 | 0.9 | 0.1 | 0.1 |
| 290.2 | Ag | 1.5 | 0.4 | 0.1 | 0.1 | 1.6 | 0.2 |
| 293.6 | Ag | 0.6 | 0.0 | 10.8 | 0.6 | 0.2 | 0.5 |
| 310.1 | Ag | 0.3 | 1.1 | 4.0 | 0.0 | 0.4 | 0.5 |
| 320.4 | Ag | 0.1 | 0.4 | 2.8 | 0.3 | 0.2 | 0.0 |
| 323.6 | Ag | 0.1 | 1.7 | 5.4 | 0.1 | 0.1 | 0.5 |
| 332.4 | Ag | 0.1 | 1.3 | 0.4 | 0.2 | 0.1 | 0.0 |
| 338.7 | Ag | 0.2 | 4.5 | 16.5 | 1.6 | 0.3 | 0.7 |
| 352.3 | Ag | 0.2 | 0.2 | 1.2 | 0.0 | 1.6 | 0.3 |
| 367.4 | Ag | 0.0 | 1.9 | 3.6 | 0.1 | 0.0 | 0.0 |
| 396.4 | Ag | 1.3 | 0.8 | 0.3 | 1.0 | 1.1 | 1.7 |
| 422.2 | Ag | 0.9 | 6.8 | 0.0 | 0.9 | 1.0 | 0.0 |
| 446.7 | Ag | 0.6 | 16.1 | 3.7 | 0.2 | 1.1 | 1.3 |
| 457.5 | Ag | 0.2 | 8.2 | 3.7 | 0.0 | 0.1 | 0.3 |
| 467.9 | Ag | 13.9 | 5.8 | 24.2 | 0.8 | 0.0 | 0.1 |
| 472.4 | Ag | 2.5 | 0.2 | 1.3 | 0.0 | 0.6 | 0.3 |
| 488.3 | Ag | 1.9 | 0.2 | 2.9 | 0.1 | 0.2 | 0.0 |
| 508.1 | Ag | 0.0 | 0.6 | 0.1 | 0.0 | 0.0 | 0.6 |
| 520.2 | Ag | 0.0 | 7.1 | 0.5 | 1.3 | 0.4 | 2.9 |
| 535.2 | Ag | 0.1 | 2.3 | 2.9 | 0.0 | 1.0 | 0.0 |
| 547.9 | Ag | 16.9 | 17.4 | 18.5 | 0.1 | 0.6 | 1.0 |
| 562.9 | Ag | 0.1 | 16.5 | 2.3 | 0.0 | 0.1 | 7.8 |
| 574.3 | Ag | 1.2 | 3.8 | 0.0 | 0.0 | 2.2 | 0.0 |
| 587.8 | Ag | 0.8 | 4.6 | 5.5 | 0.1 | 1.1 | 0.6 |
| 682.8 | Ag | 1.9 | 0.3 | 0.3 | 0.3 | 0.6 | 0.6 |
| 692.6 | Ag | 1.1 | 0.0 | 0.1 | 1.1 | 0.0 | 0.8 |
| 717.7 | Ag | 4.1 | 2.0 | 4.9 | 1.8 | 0.3 | 0.4 |
| 726.8 | Ag | 0.5 | 0.4 | 0.3 | 0.0 | 1.1 | 5.3 |
| 736.4 | Ag | 7.0 | 11.5 | 0.1 | 0.7 | 0.0 | 0.0 |
| 749.3 | Ag | 5.0 | 0.2 | 0.4 | 0.0 | 0.4 | 0.2 |
| 768.7 | Ag | 24.7 | 41.3 | 10.3 | 0.3 | 0.1 | 0.0 |
| 800.2 | Ag | 33.7 | 30.2 | 7.0 | 0.0 | 0.2 | 0.4 |
| 819.8 | Ag | 1.0 | 13.7 | 25.4 | 4.3 | 0.5 | 5.1 |
| 825.6 | Ag | 9.4 | 58.1 | 100.0 | 0.6 | 0.1 | 0.0 |
| 862.5 | Ag | 1.2 | 2.1 | 5.6 | 7.0 | 0.3 | 0.2 |
| 870.8 | Ag | 0.6 | 9.1 | 4.6 | 0.4 | 0.3 | 1.0 |
| 905.6 | Ag | 7.4 | 31.7 | 42.1 | 0.3 | 0.2 | 0.6 |
| 916.6 | Ag | 15.7 | 39.1 | 43.9 | 0.9 | 0.1 | 0.0 |

The Raman tensors are static ones, which hold for a laser well below the crystal's electronic transitions. On its k-mesh, r²SCAN+rVV10 gives 2.01 eV for both the gap and the smallest direct gap. The r²SCAN run for the field gives a gap of 2.02 eV on its own mesh. The laser's 2.33 eV is above every gap calculated here, so the crystal is likely to absorb the light and scatter it resonantly.

These gaps are only a guide to where absorption starts, since semilocal functionals tend to make gaps too small, a k-mesh can miss the band edges, and excitons are left out. The modes' frequencies and symmetries don't depend on the laser, but the strengths are those of scattering far from resonance, and a spectrum measured with this laser may have different ones.

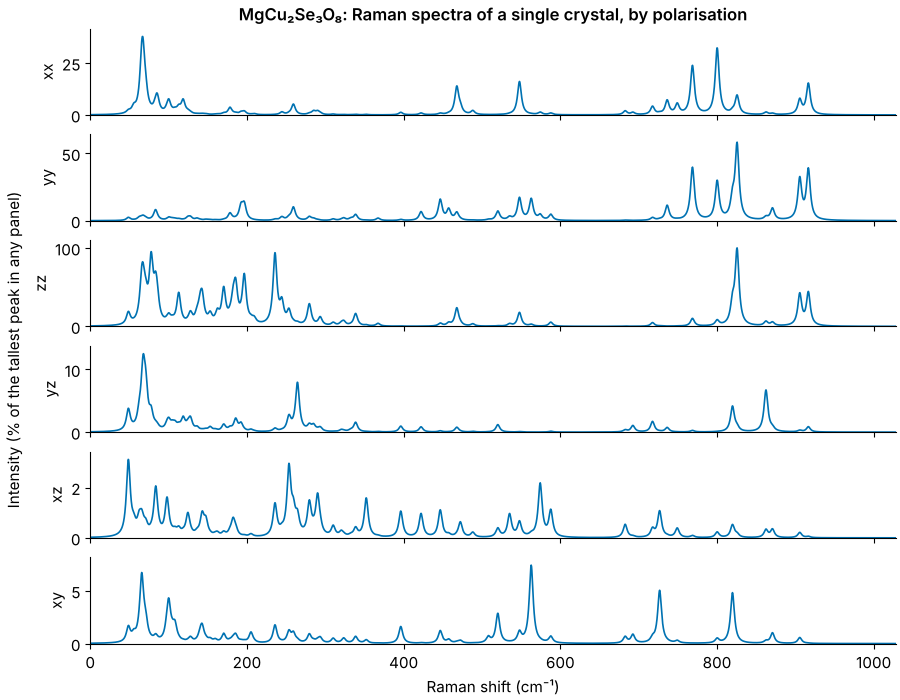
The Raman spectra of a single crystal of polymorph S2 of MgCu2Se3O8 at 532 nm and 300 K, with resonance left out. Each panel's two letters are the Cartesian axes along which the incoming and the scattered light are polarised, and each has its own scale. Lines are drawn 6 cm⁻¹ wide.
